# The vibrations of K3Np5Br28

The nominal charges in K3Np5Br28 are K +1, Np +5 and Br -1. These are the harmonic vibrations of its low states, in the open learned potential PET-OMat (pet-omat-s v1.0.0), an open potential that learned PBE.

## S1, at 0.0 meV/atom

Harmonic phonons, in a supercell of 72 atoms: the mean frequency is 2.58 THz and the highest 6.63 THz.
At the few wave vectors tested for instability, no mode lies below 0.3i THz.
The zero-point energy is 16.1 meV/atom. The vibrational free energy is -95.3 meV/atom at 300 K and -543.7 at 900 K, with entropies of 6.75 and 10.02 k per atom.

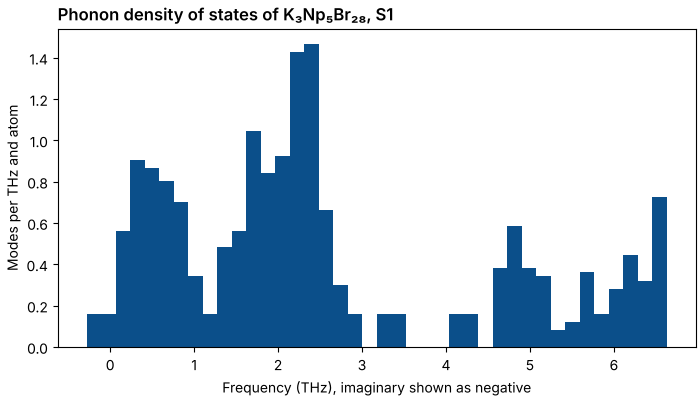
The harmonic phonon density of states of S1, from a supercell of 72 atoms in the learned potential. The mean frequency is 2.58 THz and the highest 6.63 THz.
